# Local structure and the atoms' vibrations: BaSrMo3PbO9, polymorph S1250

The nominal charges in BaSrMo3PbO9 are Ba +2, Sr +2, Mo +4, Pb +2 and O -2.

The phonons here are calculated in the learned interatomic potential that was used for the structure search.

Total scattering and X-ray absorption fine structure see distances between atoms, blurred by vibration. Neighbours tend to move together, so the blur is less than their separate motions would give. For two atoms joined by the unit vector d, the mean square relative displacement is σ² = d·U₁·d + d·U₂·d − 2⟨(d·u₁)(d·u₂)⟩, where U is an atom's own mean square displacement and the last term is summed over all the phonons with their phases.

## Polymorph S1250

The phonons are the learned potential's, from a supercell of 3255 atoms and a mesh of 16×10×8 wave vectors. Distances are those of its static structure, with no thermal expansion.

### Near contacts

Each row is a set of contacts that symmetry makes equal, in the first shell of its two elements. Two elements are listed if their shortest distance is within 1.25 times the larger of their nearest-neighbour distances. A shell ends at the widest gap in their distances that begins within 1.35 times the shortest. σ² is in Å². The last column is the share of the two atoms' separate motion at 300 K that their moving together removes.

| Pair | Length (Å) | In the primitive cell | σ² at 20 K | σ² at 100 K | σ² at 200 K | σ² at 300 K | σ² at 450 K | σ² at 600 K | Correlation |
| --- | --- | --- | --- | --- | --- | --- | --- | --- | --- |
| Sr–O | 2.664 | 2 | 0.0052 | 0.0064 | 0.0093 | 0.0129 | 0.0185 | 0.0243 | 21% |
| Sr–O | 2.681 | 1 | 0.0047 | 0.0055 | 0.0077 | 0.0104 | 0.0148 | 0.0194 | 22% |
| Sr–O | 2.689 | 2 | 0.0048 | 0.0061 | 0.0091 | 0.0126 | 0.0181 | 0.0238 | 15% |
| Sr–O | 2.765 | 2 | 0.0057 | 0.0072 | 0.0109 | 0.0152 | 0.0219 | 0.0289 | 10% |
| Sr–O | 2.873 | 2 | 0.0055 | 0.0075 | 0.0119 | 0.0167 | 0.0243 | 0.0321 | −3% |
| Sr–O | 2.890 | 2 | 0.0062 | 0.0086 | 0.0138 | 0.0195 | 0.0285 | 0.0376 | 5% |
| Mo–O | 1.932 | 1 | 0.0023 | 0.0024 | 0.0026 | 0.0030 | 0.0039 | 0.0048 | 48% |
| Mo–O | 1.937 | 1 | 0.0020 | 0.0021 | 0.0023 | 0.0026 | 0.0032 | 0.0039 | 51% |
| Mo–O | 1.937 | 1 | 0.0022 | 0.0023 | 0.0025 | 0.0028 | 0.0036 | 0.0044 | 48% |
| Mo–O | 1.951 | 1 | 0.0021 | 0.0021 | 0.0023 | 0.0026 | 0.0033 | 0.0040 | 49% |
| Mo–O | 1.959 | 1 | 0.0022 | 0.0023 | 0.0025 | 0.0029 | 0.0037 | 0.0046 | 46% |
| Mo–O | 1.965 | 1 | 0.0024 | 0.0024 | 0.0027 | 0.0032 | 0.0041 | 0.0051 | 45% |
| Mo–O | 2.000 | 2 | 0.0024 | 0.0024 | 0.0026 | 0.0029 | 0.0037 | 0.0046 | 62% |
| Mo–O | 2.011 | 2 | 0.0024 | 0.0025 | 0.0028 | 0.0033 | 0.0043 | 0.0054 | 51% |
| Mo–O | 2.013 | 2 | 0.0024 | 0.0025 | 0.0027 | 0.0031 | 0.0039 | 0.0049 | 64% |
| Mo–O | 2.074 | 2 | 0.0027 | 0.0028 | 0.0032 | 0.0039 | 0.0051 | 0.0064 | 46% |
| Mo–O | 2.096 | 2 | 0.0027 | 0.0028 | 0.0032 | 0.0039 | 0.0051 | 0.0064 | 43% |
| Mo–O | 2.146 | 2 | 0.0029 | 0.0031 | 0.0036 | 0.0045 | 0.0059 | 0.0076 | 41% |
| Ba–O | 2.804 | 2 | 0.0048 | 0.0055 | 0.0077 | 0.0105 | 0.0151 | 0.0197 | 22% |
| Ba–O | 2.839 | 2 | 0.0048 | 0.0055 | 0.0079 | 0.0108 | 0.0154 | 0.0202 | 20% |
| Ba–O | 2.858 | 2 | 0.0045 | 0.0053 | 0.0076 | 0.0104 | 0.0149 | 0.0195 | 18% |
| Ba–O | 2.871 | 1 | 0.0042 | 0.0050 | 0.0070 | 0.0095 | 0.0135 | 0.0176 | 20% |
| Ba–O | 2.874 | 2 | 0.0048 | 0.0057 | 0.0083 | 0.0114 | 0.0163 | 0.0214 | 17% |
| Ba–O | 2.874 | 1 | 0.0043 | 0.0050 | 0.0071 | 0.0096 | 0.0137 | 0.0179 | 19% |
| Ba–O | 2.887 | 2 | 0.0044 | 0.0050 | 0.0071 | 0.0096 | 0.0136 | 0.0178 | 22% |
| Pb–O | 2.361 | 2 | 0.0040 | 0.0047 | 0.0065 | 0.0088 | 0.0125 | 0.0163 | 39% |
| Pb–O | 2.549 | 2 | 0.0042 | 0.0061 | 0.0097 | 0.0136 | 0.0196 | 0.0259 | 17% |
| Pb–O | 2.721 | 1 | 0.0046 | 0.0063 | 0.0098 | 0.0137 | 0.0198 | 0.0260 | 9% |
| Sr–Mo | 3.267 | 1 | 0.0020 | 0.0026 | 0.0042 | 0.0059 | 0.0086 | 0.0114 | 37% |
| Sr–Mo | 3.350 | 1 | 0.0022 | 0.0029 | 0.0047 | 0.0067 | 0.0099 | 0.0130 | 32% |
| Sr–Mo | 3.447 | 2 | 0.0025 | 0.0037 | 0.0062 | 0.0090 | 0.0132 | 0.0175 | 29% |
| Sr–Mo | 3.531 | 2 | 0.0026 | 0.0040 | 0.0069 | 0.0100 | 0.0147 | 0.0195 | 20% |
| Sr–Pb | 3.195 | 1 | 0.0019 | 0.0025 | 0.0042 | 0.0060 | 0.0088 | 0.0116 | 51% |
| Ba–Mo | 3.467 | 2 | 0.0017 | 0.0023 | 0.0038 | 0.0054 | 0.0079 | 0.0104 | 33% |
| Ba–Mo | 3.495 | 2 | 0.0018 | 0.0024 | 0.0038 | 0.0055 | 0.0080 | 0.0106 | 32% |
| Ba–Mo | 3.552 | 1 | 0.0018 | 0.0024 | 0.0038 | 0.0055 | 0.0080 | 0.0106 | 31% |
| Ba–Mo | 3.576 | 1 | 0.0018 | 0.0024 | 0.0040 | 0.0057 | 0.0083 | 0.0110 | 29% |
| Ba–Mo | 3.583 | 1 | 0.0019 | 0.0026 | 0.0043 | 0.0062 | 0.0091 | 0.0121 | 30% |
| Ba–Mo | 3.585 | 1 | 0.0018 | 0.0026 | 0.0042 | 0.0061 | 0.0089 | 0.0118 | 30% |

Where a shell is narrow, a measurement sees its thermal σ² and the static variance of its lengths added together. By kind, and split at any gap of over 0.2 Å, these are:

| Pair | Contacts in the primitive cell | Mean length (Å) | Static variance (Å²) | Thermal σ² at 20 K (Å²) | At 300 K | Range of lengths (Å) | Range of σ² at 300 K |
| --- | --- | --- | --- | --- | --- | --- | --- |
| Sr–O | 11 | 2.768 | 0.0085 | 0.0054 | 0.0149 | 2.664 to 2.890 | 0.0104 to 0.0195 |
| Mo–O | 18 | 2.020 | 0.0046 | 0.0025 | 0.0033 | 1.932 to 2.146 | 0.0026 to 0.0045 |
| Ba–O | 12 | 2.856 | 0.0008 | 0.0046 | 0.0104 | 2.804 to 2.887 | 0.0095 to 0.0114 |
| Pb–O | 5 | 2.508 | 0.0184 | 0.0042 | 0.0117 | 2.361 to 2.721 | 0.0088 to 0.0137 |
| Sr–Mo | 6 | 3.429 | 0.0090 | 0.0024 | 0.0084 | 3.267 to 3.531 | 0.0059 to 0.0100 |
| Sr–Pb | 1 | 3.195 | 0.0000 | 0.0019 | 0.0060 | 3.195 to 3.195 | 0.0060 to 0.0060 |
| Ba–Mo | 8 | 3.527 | 0.0023 | 0.0018 | 0.0056 | 3.467 to 3.585 | 0.0054 to 0.0062 |

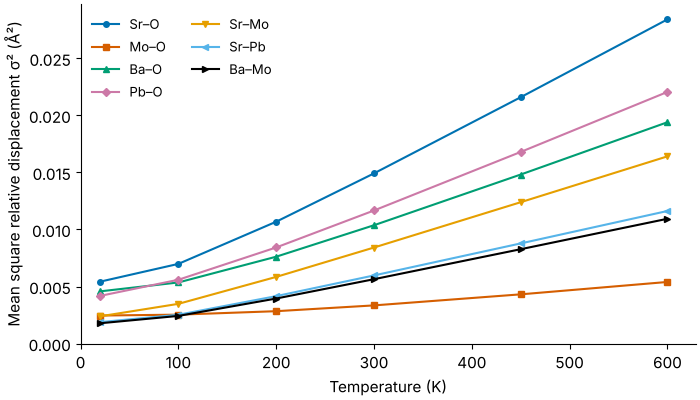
The mean σ² of each kind of near contact in S1250. A stiff bond has a small value that rises slowly.

### Pair distribution

Every pair within 13.5 Å adds a Gaussian of variance σ² at its distance. With ρᵢⱼ(r) the pairs of two elements per Å and per atom, each counted from both of its atoms, ρ the atoms per Å³ and w an element's weight, G(r) = Σ wᵢ·wⱼ·ρᵢⱼ(r)/(⟨w⟩²·r) − 4πr·ρ. Here ρ = 1/12.717. For X-rays w is taken as the atomic number, and for neutrons it is the natural element's scattering length in pymatgen's table. At 300 K, in 1/Å²:

| r (Å) | X-rays | neutrons |
| --- | --- | --- |
| 1.20 | −1.19 | −1.19 |
| 1.30 | −1.28 | −1.28 |
| 1.40 | −1.38 | −1.38 |
| 1.50 | −1.48 | −1.48 |
| 1.60 | −1.58 | −1.58 |
| 1.70 | −1.68 | −1.68 |
| 1.80 | −1.73 | −1.69 |
| 1.90 | −0.45 | 0.75 |
| 2.00 | 0.93 | 3.37 |
| 2.10 | −0.49 | 0.84 |
| 2.20 | −1.60 | −1.18 |
| 2.30 | −1.78 | −1.60 |
| 2.40 | −1.59 | −1.42 |
| 2.50 | −0.48 | −0.83 |
| 2.60 | −1.33 | −0.24 |
| 2.70 | −0.72 | 2.54 |
| 2.80 | 0.26 | 6.00 |
| 2.90 | −0.05 | 4.32 |
| 3.00 | −0.93 | 0.36 |
| 3.10 | 0.09 | −0.83 |
| 3.20 | 1.05 | −0.73 |
| 3.30 | 1.19 | −0.95 |
| 3.40 | 1.52 | −1.39 |
| 3.50 | 3.76 | −1.32 |
| 3.60 | 2.19 | −1.90 |
| 3.70 | −0.18 | −2.41 |
| 3.80 | 1.30 | −1.49 |
| 3.90 | 3.92 | −0.05 |
| 4.00 | 0.59 | −1.16 |
| 4.10 | −0.67 | −1.07 |
| 4.20 | −0.63 | −1.05 |
| 4.30 | 0.38 | 0.43 |
| 4.40 | 0.82 | 1.86 |
| 4.50 | 0.48 | 1.69 |
| 4.60 | −0.63 | 1.14 |
| 4.70 | −0.64 | 1.82 |
| 4.80 | −0.02 | 3.87 |
| 4.90 | −0.46 | 4.31 |
| 5.00 | −1.83 | 1.67 |
| 5.10 | −2.65 | −1.55 |
| 5.20 | −2.58 | −3.15 |
| 5.30 | −2.95 | −3.64 |
| 5.40 | −3.30 | −3.61 |
| 5.50 | −2.88 | −2.76 |
| 5.60 | −0.92 | −0.88 |
| 5.70 | 2.18 | 0.85 |
| 5.80 | 2.74 | 1.20 |
| 5.90 | 0.41 | −0.11 |
| 6.00 | −0.38 | 0.06 |
| 6.10 | 0.10 | 1.74 |
| 6.20 | 0.12 | 2.47 |
| 6.30 | 0.31 | 2.05 |
| 6.40 | 0.91 | 1.15 |
| 6.50 | 3.67 | 0.80 |
| 6.60 | 3.73 | −0.44 |
| 6.70 | 2.77 | −1.68 |
| 6.80 | 2.51 | −2.19 |
| 6.90 | 1.51 | −1.89 |
| 7.00 | −0.07 | −1.67 |
| 7.10 | −1.83 | −1.42 |
| 7.20 | −1.15 | 0.03 |
| 7.30 | 0.49 | 3.01 |
| 7.40 | 0.88 | 5.39 |
| 7.50 | −0.56 | 4.07 |
| 7.60 | −2.44 | 0.70 |
| 7.70 | −2.94 | −2.07 |
| 7.80 | −2.41 | −3.60 |
| 7.90 | −2.69 | −4.28 |
| 8.00 | −2.89 | −3.51 |

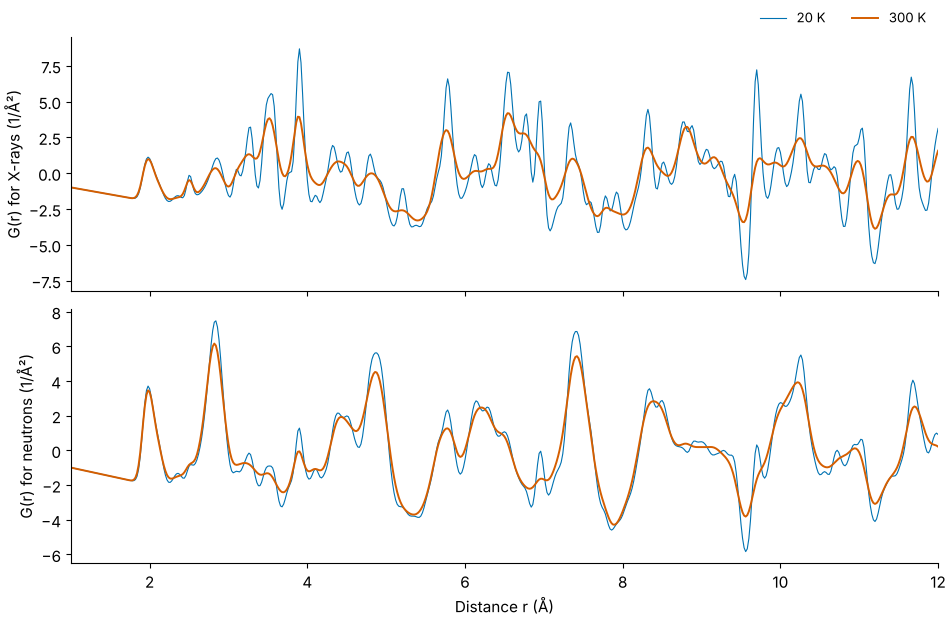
The reduced pair distribution function of S1250 at 20 and 300 K, weighted for X-rays and for neutrons. The peaks' widths come from harmonic vibration alone, with no instrument's blur.

### Kinetic energies and isotopes

An atom's kinetic energy K is half of its share of every mode's energy, and its mean force constant is its mass times its mean square angular frequency. K exceeds the classical 3kT/2 by an amount that, when hot, goes as the force constant over the mass, so among one element's sites the stiffest draws the heavy isotopes most. Modes too soft to count elsewhere are given their classical energy here. For a nominal isotope one unit heavier than the element's mean mass m, whether or not it has one, ln β = (K/kT − 3/2)/(m + 1), to first order in the mass. For the first site below at 300 K that is (50.155/25.852 − 1.5)/(16.00 + 1) = 25.89×10⁻³. Between two phases at equilibrium the difference of their 1000 ln β is the vibrational part of the fractionation, per thousand. In the heaviest elements the nucleus's size matters more.

| Element | Atoms | Nearest neighbour (Å) | K at 20 K (meV) | K at 300 K | K at 600 K | Force constant (N/m) | 1000 ln β at 300 K | At 600 K |
| --- | --- | --- | --- | --- | --- | --- | --- | --- |
| O | 2 | 2.011 | 35.611 | 50.155 | 83.600 | 157 | 25.89 | 6.88 |
| O | 2 | 2.000 | 40.049 | 52.991 | 85.213 | 200 | 32.34 | 8.71 |
| O | 1 | 1.937 | 41.125 | 53.795 | 85.706 | 213 | 34.17 | 9.27 |
| O | 1 | 1.932 | 38.957 | 52.068 | 84.664 | 185 | 30.24 | 8.09 |
| O | 2 | 2.074 | 34.238 | 49.061 | 82.962 | 140 | 23.40 | 6.15 |
| O | 1 | 1.937 | 39.957 | 52.942 | 85.189 | 199 | 32.23 | 8.68 |
| Sr | 1 | 2.664 | 11.037 | 39.958 | 78.152 | 83 | 0.52 | 0.13 |
| Mo | 1 | 1.937 | 23.907 | 44.427 | 80.498 | 454 | 2.25 | 0.59 |
| Mo | 1 | 1.937 | 24.255 | 44.600 | 80.589 | 468 | 2.32 | 0.60 |
| Mo | 1 | 1.932 | 23.581 | 44.287 | 80.420 | 442 | 2.20 | 0.57 |
| Ba | 1 | 2.804 | 10.569 | 39.817 | 78.080 | 114 | 0.29 | 0.07 |
| Pb | 1 | 2.361 | 7.537 | 39.416 | 77.879 | 107 | 0.12 | 0.03 |

## Limits

As a test, six supercells were drawn from the harmonic phonons' own distribution of displacements, with zero-point motion. This is the rms force that the harmonic constants miss in them, as a share of the whole, at the first of 100, 300 and 600 K where it passes 40%. The test's supercell is smaller than the phonons', and has harmonic constants of its own. A large share need not shift an element's mean frequency much.

| T (K) | All atoms of S1250 | O | Sr | Mo | Ba | Pb |
| --- | --- | --- | --- | --- | --- | --- |
| 300 | 22% | 21% | 29% | 21% | 20% | 40% |

The motion is harmonic, so the peaks are symmetric. These values have no error bar of their own. The potential has no spins, so magnetic order, its heat capacity and its coupling to the lattice are left out. For Pb in S1250 40% of the rms force isn't harmonic at 300 K, so that element's motion is rough from there. No separate long-range electric term is added to the phonons, so the splitting of longitudinal from transverse optical modes is missing at Γ and rough near it.
